# The melt: density, structure, diffusion and viscosity: TlPPo3, polymorph S2

The nominal charges in TlPPo3 are Tl +1, P +5 and Po -2.

Classical molecular dynamics of the melt in the open learned potential PET-MAD (pet-mad-s v1.6.0), which learned r²SCAN, with diffusion from mean squared displacements and viscosity from the Green–Kubo relation. A melt has no memory of a polymorph, so this holds for the composition. The box holds 120 atoms for 41 ps, so the melt cannot part into two liquids or lose a gas as a real one might, and diffusion in so small a box is somewhat too slow. The nuclei are classical, and the potential has no explicit electrons. PET-MAD has no spin–orbit coupling, and no bar covers that. The atomic mass is taken as 209 for Po, and the heat and damage of radioactive decay are left out.

A box of 120 atoms was melted at 1274 K and drawn out into a cube. Copies were run at 1.05, 1.2 and 1.35 times 810 K, from which a slab of polymorph S2 showed signs of melting beside its melt in the runs on the crystal. The melting point may lie well below that. Each settled for 6 ps and was measured for 10 ps at zero pressure, and then ran for 25 ps at its mean volume with a weak thermostat. The time step was 3 fs.

A run is left out if it swelled to over 2.5 times the volume of the crystal at rest, as when something boils off, or if its volume drifted steadily by over 6% from the first three tenths of the measured stretch to the last three. So is any run hotter than one that swelled.

| T (K) | Volume over the crystal's | Drift (%) | Kept |
| --- | --- | --- | --- |
| 850 | 1.14 ± 0.01 | 0.4 | yes |
| 970 | 1.16 ± 0.01 | 2.6 | yes |
| 1090 | 1.22 ± 0.01 | 0.3 | yes |

## Density and heat capacity

The enthalpy is measured from the crystal at rest, whose volume is 35.37 Å³ per atom. Errors are from five blocks, and are doubled, since a melt's blocks are correlated. The density is 1.66054 × 172.460/V, where 172.460 is the mean atomic mass.

| T set (K) | T found (K) | Enthalpy (meV/atom) | V (Å³/atom) | Density (g/cm³) |
| --- | --- | --- | --- | --- |
| 850 | 860 | 351.0 ± 9.9 | 40.23 ± 0.16 | 7.119 ± 0.028 |
| 970 | 940 | 375.9 ± 6.5 | 41.02 ± 0.46 | 6.982 ± 0.079 |
| 1090 | 1072 | 427.5 ± 7.5 | 43.02 ± 0.23 | 6.656 ± 0.036 |

A melt that is still settling, or boiling, shows a drift. These are successive tenths of each measured stretch, as the enthalpy and V.

| Tenth | 850 K | 970 K | 1090 K |
| --- | --- | --- | --- |
| 1 | 370.2, 39.47 | 371.8, 39.46 | 414.5, 42.76 |
| 2 | 364.0, 40.65 | 394.3, 40.74 | 435.0, 42.37 |
| 3 | 342.4, 40.19 | 384.8, 40.67 | 440.9, 43.28 |
| 4 | 339.6, 40.01 | 383.0, 41.27 | 420.9, 43.00 |
| 5 | 350.5, 40.13 | 372.2, 41.76 | 428.8, 43.03 |
| 6 | 347.4, 40.41 | 369.0, 41.28 | 438.0, 43.34 |
| 7 | 352.7, 40.62 | 373.9, 40.88 | 442.4, 43.42 |
| 8 | 362.2, 40.46 | 361.8, 41.46 | 429.3, 43.09 |
| 9 | 346.3, 40.47 | 372.6, 41.28 | 413.2, 42.12 |
| 10 | 336.7, 39.81 | 374.7, 41.25 | 413.9, 43.54 |

A straight line's slope is Σ (T − T̄) y / Σ (T − T̄)², with the temperatures found, and its error is from the points' errors or their scatter, whichever is larger. With y = ln V the expansion is 7.37/22923 = 321 ± 33 × 10⁻⁶/K, and with y the enthalpy the heat capacity is 8342/22923 = 0.3639 meV/K per atom, or 4.22 ± 0.66 k.

## Structure

g(r) is the density of one element's atoms at a distance r from another's, over their mean density. It was gathered in steps of 0.05 Å, and is printed in steps of 0.1 Å from the first that isn't empty.

At 850 K:

| r (Å) | P–P | P–Tl | P–Po | Tl–Tl | Tl–Po | Po–Po |
| --- | --- | --- | --- | --- | --- | --- |
| 1.95 | 0.59 | 0 | 0 | 0 | 0 | 0 |
| 2.05 | 7.44 | 0 | 0 | 0 | 0 | 0 |
| 2.15 | 23.24 | 0 | 0 | 0 | 0 | 0 |
| 2.25 | 23.82 | 0 | 0 | 0 | 0 | 0 |
| 2.35 | 11.61 | 0 | 0.01 | 0 | 0 | 0 |
| 2.45 | 4.32 | 0 | 0.25 | 0 | 0 | 0 |
| 2.55 | 0.74 | 0 | 0.82 | 0 | 0 | 0 |
| 2.65 | 0.48 | 0.07 | 1.14 | 0 | 0 | 0.01 |
| 2.75 | 0.16 | 0.30 | 1.09 | 0 | 0.01 | 0.23 |
| 2.85 | 0.59 | 0.51 | 0.75 | 0.03 | 0.08 | 0.96 |
| 2.95 | 0.91 | 0.88 | 0.60 | 0.07 | 0.32 | 1.81 |
| 3.05 | 1.59 | 1.24 | 0.46 | 0.33 | 0.73 | 2.12 |
| 3.15 | 2.19 | 1.20 | 0.42 | 0.50 | 1.47 | 2.21 |
| 3.25 | 3.31 | 1.41 | 0.38 | 0.47 | 1.87 | 1.70 |
| 3.35 | 4.67 | 1.44 | 0.58 | 0.78 | 2.38 | 1.61 |
| 3.45 | 5.27 | 1.42 | 0.63 | 0.98 | 2.52 | 1.37 |
| 3.55 | 4.91 | 1.16 | 0.70 | 0.97 | 2.31 | 1.10 |
| 3.65 | 3.51 | 1.40 | 0.77 | 0.91 | 2.03 | 0.99 |
| 3.75 | 2.83 | 1.27 | 0.98 | 1.02 | 1.86 | 0.94 |
| 3.85 | 1.38 | 1.25 | 0.99 | 1.01 | 1.77 | 0.92 |
| 3.95 | 1.32 | 1.19 | 0.97 | 0.86 | 1.62 | 0.89 |
| 4.05 | 1.03 | 1.14 | 1.08 | 1.03 | 1.45 | 0.93 |
| 4.15 | 0.96 | 1.09 | 1.00 | 0.88 | 1.37 | 0.98 |
| 4.25 | 0.91 | 1.18 | 0.91 | 0.95 | 1.11 | 1.03 |
| 4.35 | 0.87 | 1.21 | 0.84 | 0.88 | 1.04 | 1.08 |
| 4.45 | 0.89 | 1.15 | 0.77 | 0.90 | 1.18 | 1.03 |
| 4.55 | 0.94 | 1.06 | 0.83 | 0.74 | 1.04 | 1.13 |
| 4.65 | 0.75 | 1.19 | 0.72 | 0.79 | 0.92 | 1.12 |
| 4.75 | 0.81 | 1.06 | 0.65 | 0.77 | 0.93 | 1.05 |
| 4.85 | 0.87 | 1.04 | 0.68 | 0.79 | 0.93 | 0.98 |
| 4.95 | 1.01 | 1.16 | 0.76 | 0.95 | 0.90 | 1.04 |
| 5.05 | 0.90 | 1.25 | 0.64 | 0.65 | 0.87 | 0.98 |
| 5.15 | 0.95 | 1.04 | 0.69 | 0.72 | 0.89 | 0.93 |
| 5.25 | 1.09 | 0.99 | 0.73 | 0.83 | 0.86 | 0.88 |
| 5.35 | 1.02 | 1.12 | 0.73 | 0.80 | 0.89 | 0.90 |
| 5.45 | 0.96 | 1.14 | 0.85 | 0.97 | 0.92 | 0.88 |
| 5.55 | 1.07 | 1.10 | 0.89 | 0.83 | 0.91 | 0.83 |
| 5.65 | 1.02 | 1.03 | 0.91 | 0.87 | 0.81 | 0.83 |
| 5.75 | 1.03 | 1.20 | 0.96 | 0.93 | 0.89 | 0.85 |
| 5.85 | 0.99 | 1.08 | 1.01 | 1.09 | 0.85 | 0.90 |
| 5.95 | 0.92 | 1.09 | 1.09 | 0.96 | 0.94 | 0.90 |

At 970 K:

| r (Å) | P–P | P–Tl | P–Po | Tl–Tl | Tl–Po | Po–Po |
| --- | --- | --- | --- | --- | --- | --- |
| 1.95 | 1.26 | 0 | 0 | 0 | 0 | 0 |
| 2.05 | 10.44 | 0 | 0 | 0 | 0 | 0 |
| 2.15 | 23.11 | 0 | 0 | 0 | 0 | 0 |
| 2.25 | 22.78 | 0 | 0 | 0 | 0 | 0 |
| 2.35 | 10.71 | 0 | 0.05 | 0 | 0 | 0 |
| 2.45 | 4.02 | 0 | 0.21 | 0 | 0 | 0 |
| 2.55 | 1.35 | 0.08 | 0.64 | 0 | 0 | 0 |
| 2.65 | 0.57 | 0.12 | 0.83 | 0 | 0 | 0.01 |
| 2.75 | 0.50 | 0.26 | 0.75 | 0 | 0.01 | 0.27 |
| 2.85 | 0.66 | 0.77 | 0.68 | 0 | 0.13 | 1.05 |
| 2.95 | 1.04 | 1.07 | 0.55 | 0.12 | 0.38 | 1.93 |
| 3.05 | 1.30 | 1.38 | 0.40 | 0.32 | 0.95 | 2.27 |
| 3.15 | 2.89 | 1.15 | 0.42 | 0.43 | 1.47 | 1.98 |
| 3.25 | 4.34 | 1.29 | 0.47 | 0.86 | 1.95 | 1.97 |
| 3.35 | 5.75 | 1.37 | 0.51 | 0.76 | 2.16 | 1.47 |
| 3.45 | 6.69 | 1.20 | 0.57 | 0.84 | 2.50 | 1.30 |
| 3.55 | 5.82 | 1.27 | 0.59 | 0.74 | 1.99 | 1.20 |
| 3.65 | 4.70 | 1.16 | 0.80 | 1.01 | 2.06 | 0.99 |
| 3.75 | 3.47 | 1.10 | 0.82 | 0.94 | 1.76 | 0.91 |
| 3.85 | 1.92 | 1.10 | 0.98 | 1.02 | 1.77 | 0.92 |
| 3.95 | 1.54 | 1.14 | 1.05 | 1.06 | 1.43 | 0.91 |
| 4.05 | 1.19 | 1.00 | 0.95 | 1.06 | 1.53 | 0.93 |
| 4.15 | 1.15 | 0.93 | 0.92 | 0.79 | 1.21 | 0.98 |
| 4.25 | 1.01 | 1.11 | 0.88 | 0.79 | 1.24 | 1.03 |
| 4.35 | 0.84 | 0.98 | 0.82 | 1.01 | 1.13 | 1.16 |
| 4.45 | 0.73 | 1.01 | 0.76 | 0.91 | 1.04 | 1.04 |
| 4.55 | 0.80 | 1.12 | 0.79 | 0.92 | 1.00 | 1.10 |
| 4.65 | 0.74 | 1.05 | 0.72 | 0.92 | 1.12 | 1.07 |
| 4.75 | 1.00 | 1.06 | 0.76 | 0.79 | 0.97 | 0.97 |
| 4.85 | 0.87 | 0.99 | 0.65 | 0.74 | 0.93 | 1.01 |
| 4.95 | 1.16 | 1.01 | 0.72 | 0.88 | 0.90 | 0.97 |
| 5.05 | 1.33 | 1.11 | 0.75 | 0.85 | 0.91 | 1.01 |
| 5.15 | 1.50 | 1.10 | 0.73 | 0.91 | 0.93 | 0.95 |
| 5.25 | 1.39 | 1.00 | 0.78 | 0.91 | 0.85 | 0.92 |
| 5.35 | 1.13 | 1.05 | 0.84 | 0.68 | 0.88 | 0.90 |
| 5.45 | 1.17 | 1.00 | 0.82 | 0.77 | 0.89 | 0.85 |
| 5.55 | 1.06 | 1.01 | 0.88 | 1.00 | 0.89 | 0.81 |
| 5.65 | 1.07 | 0.97 | 1.00 | 0.92 | 0.86 | 0.86 |
| 5.75 | 1.00 | 0.99 | 0.99 | 0.96 | 0.88 | 0.87 |
| 5.85 | 1.04 | 0.97 | 1.01 | 0.77 | 0.90 | 0.87 |
| 5.95 | 0.99 | 1.05 | 1.00 | 0.94 | 0.87 | 0.95 |

At 1090 K:

| r (Å) | P–P | P–Tl | P–Po | Tl–Tl | Tl–Po | Po–Po |
| --- | --- | --- | --- | --- | --- | --- |
| 1.85 | 0.13 | 0 | 0 | 0 | 0 | 0 |
| 1.95 | 1.44 | 0 | 0 | 0 | 0 | 0 |
| 2.05 | 12.49 | 0 | 0 | 0 | 0 | 0 |
| 2.15 | 26.09 | 0 | 0 | 0 | 0 | 0 |
| 2.25 | 24.03 | 0 | 0.01 | 0 | 0 | 0 |
| 2.35 | 11.42 | 0 | 0.01 | 0 | 0 | 0 |
| 2.45 | 3.32 | 0 | 0.27 | 0 | 0 | 0 |
| 2.55 | 0.86 | 0 | 0.43 | 0 | 0 | 0 |
| 2.65 | 0.44 | 0.19 | 0.88 | 0 | 0 | 0.04 |
| 2.75 | 0.29 | 0.35 | 0.75 | 0.06 | 0.03 | 0.40 |
| 2.85 | 0.38 | 0.52 | 0.57 | 0.11 | 0.12 | 1.24 |
| 2.95 | 0.69 | 0.70 | 0.49 | 0.15 | 0.50 | 1.93 |
| 3.05 | 1.07 | 0.99 | 0.48 | 0.26 | 1.06 | 2.31 |
| 3.15 | 1.90 | 1.00 | 0.38 | 0.45 | 1.75 | 2.04 |
| 3.25 | 2.55 | 1.25 | 0.41 | 0.82 | 2.17 | 1.86 |
| 3.35 | 4.07 | 0.97 | 0.53 | 0.94 | 2.35 | 1.50 |
| 3.45 | 5.38 | 1.06 | 0.63 | 0.71 | 2.16 | 1.26 |
| 3.55 | 5.01 | 0.93 | 0.72 | 0.85 | 2.09 | 1.07 |
| 3.65 | 3.05 | 1.00 | 0.76 | 1.09 | 2.04 | 0.96 |
| 3.75 | 2.38 | 1.00 | 0.88 | 0.93 | 1.72 | 0.93 |
| 3.85 | 1.43 | 1.13 | 0.96 | 0.68 | 1.67 | 0.99 |
| 3.95 | 1.07 | 0.76 | 0.98 | 0.90 | 1.53 | 0.90 |
| 4.05 | 0.80 | 0.94 | 0.92 | 1.24 | 1.36 | 0.86 |
| 4.15 | 0.96 | 0.94 | 0.90 | 0.97 | 1.36 | 0.96 |
| 4.25 | 0.96 | 0.94 | 0.95 | 0.61 | 1.23 | 1.05 |
| 4.35 | 0.91 | 0.92 | 0.85 | 1.05 | 1.29 | 0.99 |
| 4.45 | 0.82 | 0.92 | 0.80 | 0.79 | 1.09 | 1.07 |
| 4.55 | 0.71 | 0.89 | 0.79 | 0.91 | 1.05 | 1.01 |
| 4.65 | 0.92 | 0.86 | 0.74 | 0.80 | 0.99 | 1.01 |
| 4.75 | 0.97 | 0.84 | 0.75 | 0.95 | 0.96 | 1.04 |
| 4.85 | 0.91 | 0.92 | 0.85 | 0.96 | 0.96 | 0.99 |
| 4.95 | 1.35 | 1.04 | 0.80 | 0.89 | 0.93 | 0.94 |
| 5.05 | 1.12 | 0.79 | 0.79 | 0.90 | 0.91 | 0.94 |
| 5.15 | 1.05 | 0.88 | 0.77 | 0.89 | 0.92 | 0.98 |
| 5.25 | 1.11 | 0.76 | 0.90 | 0.74 | 0.94 | 0.88 |
| 5.35 | 1.18 | 0.88 | 0.86 | 0.82 | 0.95 | 0.90 |
| 5.45 | 1.31 | 0.92 | 0.97 | 0.92 | 0.96 | 0.89 |
| 5.55 | 1.14 | 0.88 | 0.92 | 0.94 | 0.91 | 0.87 |
| 5.65 | 1.23 | 1.01 | 1.00 | 0.89 | 0.92 | 0.91 |
| 5.75 | 1.15 | 0.88 | 0.96 | 1.01 | 0.92 | 0.88 |
| 5.85 | 1.31 | 0.85 | 1.06 | 1.23 | 0.93 | 0.95 |
| 5.95 | 1.27 | 0.82 | 1.05 | 1.01 | 0.93 | 0.98 |

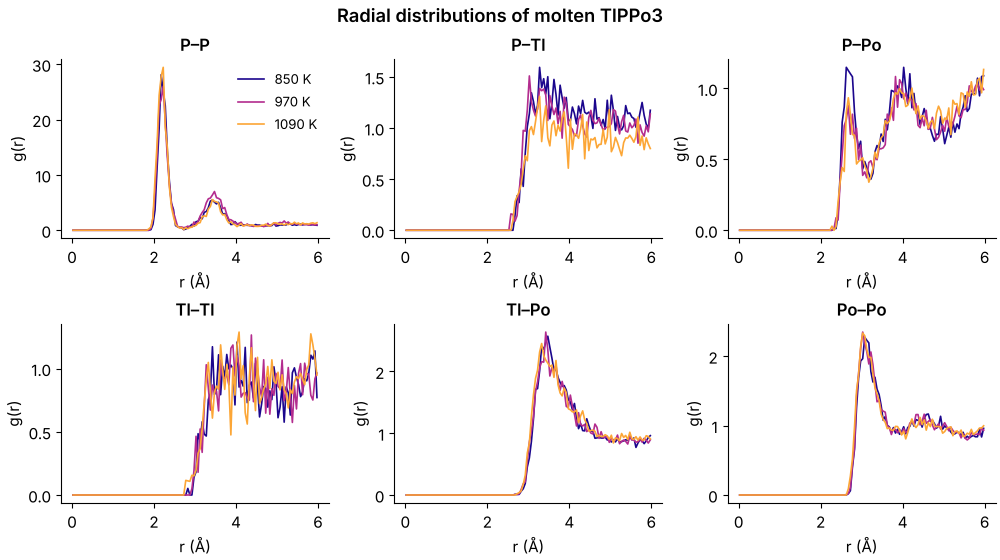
The radial distribution of each pair of elements in molten TlPPo3, at 850, 970 and 1090 K.

The number of neighbours is the integral of 4πr²ρ g(r) out to the minimum after the first peak, on the finer steps. A peak under 0.8 doesn't count, and a pair is left out unless g(r), smoothed, then falls to under 1 and under 0.6 of the peak within the range gathered.

| T (K) | Pair | Peak (Å) | Height | Minimum (Å) | Of the second round the first | Of the first round the second |
| --- | --- | --- | --- | --- | --- | --- |
| 850 | P–P | 2.18 | 28.1 | 2.75 | 2.25 | 2.25 |
| 970 | P–P | 2.23 | 26.0 | 2.75 | 2.26 | 2.26 |
| 1090 | P–P | 2.23 | 29.4 | 2.75 | 2.29 | 2.29 |
| 850 | P–Po | 2.62 | 1.1 | 3.25 | 0.84 | 0.28 |
| 850 | Tl–Po | 3.48 | 2.6 | 5.65 | 11.51 | 3.84 |
| 970 | Tl–Po | 3.43 | 2.6 | 5.35 | 9.80 | 3.27 |
| 1090 | Tl–Po | 3.33 | 2.5 | 5.10 | 8.44 | 2.81 |
| 850 | Po–Po | 3.08 | 2.3 | 5.60 | 10.31 | 10.31 |
| 970 | Po–Po | 3.03 | 2.3 | 5.45 | 9.43 | 9.43 |
| 1090 | Po–Po | 3.03 | 2.3 | 5.50 | 9.11 | 9.11 |

The same integral, out to about a covalent bond's length, shows bonds between elements that were given negative nominal charges, which those charges don't allow for. The crystal's are counted for as many atoms. All runs began from one melt, so any beyond the crystal's may have formed while that was made.

| T (K) | Pair | Within (Å) | Bonds in the box |
| --- | --- | --- | --- |
| crystal at rest | Po–Po | 3.20 | 27.0 |
| 850 | Po–Po | 3.20 | 45.3 |
| 970 | Po–Po | 3.20 | 45.2 |
| 1090 | Po–Po | 3.20 | 45.5 |

## Diffusion

The mean squared displacement of P, in Å²:

| Time (ps) | 850 K | 970 K | 1090 K |
| --- | --- | --- | --- |
| 0.1 | 0.24 | 0.28 | 0.37 |
| 0.2 | 0.51 | 0.60 | 1.00 |
| 0.3 | 0.72 | 0.87 | 1.64 |
| 0.5 | 1.09 | 1.31 | 2.85 |
| 0.8 | 1.67 | 1.97 | 4.33 |
| 1.1 | 2.21 | 2.60 | 5.66 |
| 1.7 | 3.24 | 3.70 | 8.08 |
| 2.5 | 4.48 | 5.12 | 10.96 |
| 3.8 | 6.13 | 7.41 | 15.46 |
| 5.0 | 7.61 | 9.74 | 19.79 |
| 6.2 | 8.80 | 11.33 | 23.65 |
| 7.5 | 10.35 | 12.72 | 27.31 |
| 8.8 | 11.49 | 14.33 | 31.58 |
| 10.0 | 12.99 | 15.91 | 33.68 |

The mean squared displacement of Tl, in Å²:

| Time (ps) | 850 K | 970 K | 1090 K |
| --- | --- | --- | --- |
| 0.1 | 0.09 | 0.11 | 0.12 |
| 0.2 | 0.33 | 0.38 | 0.44 |
| 0.3 | 0.63 | 0.74 | 0.85 |
| 0.5 | 1.24 | 1.51 | 1.77 |
| 0.8 | 2.12 | 2.65 | 3.22 |
| 1.1 | 2.98 | 3.75 | 4.72 |
| 1.7 | 4.70 | 5.89 | 7.83 |
| 2.5 | 6.91 | 8.46 | 12.07 |
| 3.8 | 10.21 | 12.06 | 18.44 |
| 5.0 | 13.15 | 15.78 | 24.09 |
| 6.2 | 15.72 | 19.17 | 28.48 |
| 7.5 | 18.65 | 22.34 | 33.27 |
| 8.8 | 21.40 | 24.80 | 37.46 |
| 10.0 | 24.69 | 27.48 | 42.14 |

The mean squared displacement of Po, in Å²:

| Time (ps) | 850 K | 970 K | 1090 K |
| --- | --- | --- | --- |
| 0.1 | 0.09 | 0.10 | 0.11 |
| 0.2 | 0.29 | 0.34 | 0.38 |
| 0.3 | 0.52 | 0.61 | 0.70 |
| 0.5 | 1.00 | 1.22 | 1.43 |
| 0.8 | 1.73 | 2.18 | 2.63 |
| 1.1 | 2.45 | 3.14 | 3.89 |
| 1.7 | 3.83 | 5.02 | 6.43 |
| 2.5 | 5.51 | 7.44 | 9.83 |
| 3.8 | 8.01 | 11.21 | 15.37 |
| 5.0 | 10.66 | 15.06 | 20.80 |
| 6.2 | 13.10 | 18.64 | 26.05 |
| 7.5 | 15.51 | 22.31 | 31.96 |
| 8.8 | 17.58 | 26.07 | 38.49 |
| 10.0 | 19.51 | 29.55 | 43.85 |

D is a sixth of the slope between a tenth and four tenths of the run, with an error from resampling the atoms. The table has it in 10⁻⁵ cm²/s, which is a tenth of an Å²/ps.

| Element | 850 K | 970 K | 1090 K |
| --- | --- | --- | --- |
| P | 1.85 ± 0.38 | 2.33 ± 0.25 | 5.12 ± 0.90 |
| Tl | 3.85 ± 0.47 | 4.23 ± 0.45 | 6.52 ± 0.79 |
| Po | 3.13 ± 0.21 | 4.90 ± 0.37 | 7.56 ± 0.59 |

## Viscosity

The viscosity is V/kT times the integral of a shear stress's correlation with itself. Five independent shear stresses were followed, each in two halves of the run, and the error is the standard error of those ten. The table has the integral in mPa s against its upper limit.

| Limit (ps) | 850 K | 970 K | 1090 K |
| --- | --- | --- | --- |
| 0.2 | 0.76 ± 0.06 | 0.68 ± 0.04 | 0.64 ± 0.04 |
| 0.4 | 0.88 ± 0.07 | 0.77 ± 0.06 | 0.72 ± 0.06 |
| 0.6 | 1.03 ± 0.11 | 0.79 ± 0.08 | 0.77 ± 0.06 |
| 0.8 | 1.11 ± 0.14 | 0.81 ± 0.10 | 0.82 ± 0.08 |
| 1.0 | 1.09 ± 0.16 | 0.84 ± 0.11 | 0.82 ± 0.10 |
| 1.2 | 1.03 ± 0.15 | 0.76 ± 0.09 | 0.80 ± 0.10 |
| 1.4 | 1.03 ± 0.15 | 0.71 ± 0.08 | 0.81 ± 0.11 |
| 1.6 | 0.98 ± 0.16 | 0.68 ± 0.09 | 0.84 ± 0.14 |
| 1.8 | 0.97 ± 0.17 | 0.64 ± 0.11 | 0.88 ± 0.14 |
| 2.0 | 1.03 ± 0.17 | 0.59 ± 0.14 | 0.87 ± 0.12 |
| 2.2 | 1.10 ± 0.20 | 0.61 ± 0.15 | 0.88 ± 0.11 |
| 2.4 | 1.12 ± 0.22 | 0.66 ± 0.15 | 0.87 ± 0.09 |
| 2.6 | 1.12 ± 0.22 | 0.70 ± 0.18 | 0.85 ± 0.08 |
| 2.8 | 1.15 ± 0.22 | 0.66 ± 0.19 | 0.82 ± 0.09 |
| 3.0 | 1.24 ± 0.22 | 0.71 ± 0.21 | 0.77 ± 0.10 |
| 3.2 | 1.23 ± 0.25 | 0.74 ± 0.23 | 0.83 ± 0.11 |
| 3.4 | 1.29 ± 0.27 | 0.76 ± 0.25 | 0.94 ± 0.13 |
| 3.6 | 1.30 ± 0.29 | 0.75 ± 0.23 | 0.92 ± 0.15 |
| 3.8 | 1.39 ± 0.30 | 0.74 ± 0.24 | 0.90 ± 0.16 |
| 4.0 | 1.40 ± 0.31 | 0.83 ± 0.26 | 0.83 ± 0.19 |

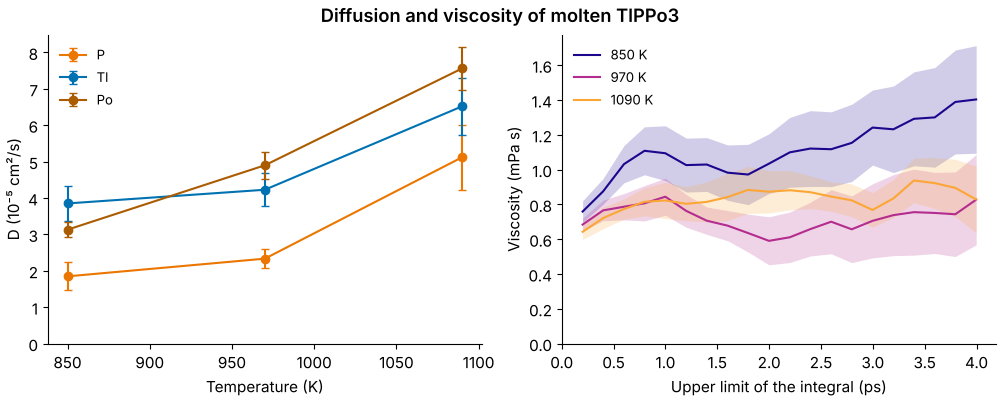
Each element's diffusion coefficient in molten TlPPo3 against temperature (left), and the Green–Kubo integral of its shear stress with its standard error (right). Its noise grows with the limit, so a viscosity is read from the first stretch that rises by under 15%, if there is one, and leaves out any later drift.

Noise grows with the limit, so the value taken is the mean over the first stretch, from 0.6, 1, 1.4 or 2 ps to twice that, in which the integral rises by under 15%. Half that stretch's change is added to its error in quadrature. Failing such a stretch the last is used, and gives only a lower limit if the rise is larger than the error. At 850 K it is 1.07 ± 0.14 mPa s, from 0.6 to 1.2 ps. At 970 K it is 0.80 ± 0.10 mPa s, from 0.6 to 1.2 ps. At 1090 K it is 0.80 ± 0.09 mPa s, from 0.6 to 1.2 ps.
